# Inelastic neutron scattering: Mg5Sn4O2F14, polymorph S29

The nominal charges in Mg5Sn4O2F14 are Mg +2, Sn +2, O -2 and F -1.

The phonons here are calculated in the learned interatomic potential that was used for the structure search.

A neutron that creates a phonon loses that phonon's energy, so the scattering at each momentum transfer Q maps the spectrum. For one mode of angular frequency ω and eigenvector e, the strength is |Σ b·exp(−Q·U·Q/2)·(Q·e)/√m|²·(n + 1)·ħ/(2ω). Σ runs over the primitive cell's N atoms, b is the natural element's coherent scattering length in pymatgen's table, U the atom's mean square displacement, m its mass and n the mode's occupation. The dynamical matrix is taken at Q with the atoms' positions in its phases, so e already holds the phase factor through which the atoms interfere. S(Q, E) is the sum of the strengths in an energy bin, averaged over the directions of Q, and divided by N and by the bin's width. Modes under 0.1 THz are left out.

## Polymorph S29

The phonons are the learned potential's, from a supercell of 3500 atoms. In each of 40 shells of Q, 0.25 1/Å thick, 100 vectors were drawn at random. The table gives S(Q, E) in thousandths of fm² per meV and atom, averaged over ranges of Q in 1/Å. Empty rows are skipped. Below the optical modes the scattering comes from few of the vectors, and is the least sure. Warming fills the low modes, but its thermal factor also weakens every one-phonon line, so the warm spectrum can lie under the cold one at high energies.

| Energy (meV) | 20 K, Q 0 to 2 | 20 K, Q 2 to 4 | 20 K, Q 4 to 6 | 20 K, Q 6 to 8 | 20 K, Q 8 to 10 | 300 K, Q 2 to 10 |
| --- | --- | --- | --- | --- | --- | --- |
| 0.0 to 2.0 | 0.2 | 1.2 | 12.4 | 8.2 | 34.0 | 95.5 |
| 2.0 to 4.0 | 0.5 | 8.2 | 14.8 | 32.9 | 47.2 | 119.4 |
| 4.0 to 6.1 | 1.1 | 14.8 | 34.6 | 62.4 | 96.3 | 171.8 |
| 6.1 to 8.1 | 2.2 | 30.1 | 64.0 | 133.1 | 185.6 | 260.9 |
| 8.1 to 10.1 | 2.9 | 28.9 | 66.0 | 139.9 | 192.8 | 217.0 |
| 10.1 to 12.1 | 2.8 | 30.1 | 69.3 | 132.0 | 190.8 | 179.5 |
| 12.1 to 14.2 | 2.2 | 27.2 | 63.7 | 124.7 | 168.3 | 148.7 |
| 14.2 to 16.2 | 2.4 | 27.8 | 68.7 | 127.3 | 176.5 | 138.3 |
| 16.2 to 18.2 | 2.6 | 30.5 | 74.3 | 138.5 | 190.2 | 132.2 |
| 18.2 to 20.2 | 2.7 | 30.6 | 69.3 | 127.7 | 176.2 | 115.6 |
| 20.2 to 22.2 | 2.7 | 25.6 | 62.8 | 118.3 | 155.3 | 98.2 |
| 22.2 to 24.3 | 2.6 | 25.3 | 60.7 | 115.0 | 152.0 | 92.2 |
| 24.3 to 26.3 | 2.5 | 22.8 | 53.5 | 101.8 | 135.6 | 77.6 |
| 26.3 to 28.3 | 2.5 | 20.1 | 47.6 | 87.5 | 120.0 | 65.6 |
| 28.3 to 30.3 | 1.9 | 15.7 | 37.0 | 71.2 | 97.9 | 51.7 |
| 30.3 to 32.4 | 1.6 | 12.8 | 30.3 | 56.5 | 77.8 | 40.8 |
| 32.4 to 34.4 | 1.5 | 12.8 | 31.1 | 56.8 | 80.8 | 41.9 |
| 34.4 to 36.4 | 1.5 | 12.6 | 29.3 | 58.3 | 79.2 | 40.6 |
| 36.4 to 38.4 | 1.5 | 11.6 | 27.1 | 54.1 | 76.0 | 37.1 |
| 38.4 to 40.5 | 1.3 | 10.9 | 27.1 | 50.4 | 68.2 | 34.1 |
| 40.5 to 42.5 | 1.2 | 9.8 | 25.2 | 46.4 | 65.5 | 31.8 |
| 42.5 to 44.5 | 1.1 | 8.4 | 21.5 | 40.2 | 55.0 | 26.8 |
| 44.5 to 46.5 | 1.3 | 8.8 | 23.1 | 41.0 | 61.8 | 27.8 |
| 46.5 to 48.5 | 0.9 | 5.4 | 14.4 | 25.4 | 37.7 | 17.2 |
| 48.5 to 50.6 | 1.6 | 8.9 | 24.3 | 39.1 | 62.2 | 27.2 |
| 50.6 to 52.6 | 1.3 | 6.7 | 19.7 | 30.1 | 49.9 | 21.3 |
| 52.6 to 54.6 | 1.3 | 6.8 | 18.9 | 30.7 | 49.8 | 21.0 |
| 54.6 to 56.6 | 1.4 | 6.5 | 19.0 | 29.5 | 48.7 | 20.3 |
| 56.6 to 58.7 | 1.7 | 7.7 | 22.8 | 34.9 | 58.8 | 24.2 |
| 58.7 to 60.7 | 1.5 | 6.0 | 18.2 | 27.2 | 45.2 | 18.9 |
| 60.7 to 62.7 | 1.5 | 5.6 | 15.7 | 24.6 | 42.0 | 17.0 |
| 62.7 to 64.7 | 1.3 | 4.5 | 13.8 | 20.6 | 35.1 | 14.2 |
| 64.7 to 66.7 | 0.9 | 3.4 | 10.3 | 16.8 | 27.2 | 10.8 |
| 66.7 to 68.8 | 0.7 | 2.9 | 8.5 | 13.3 | 21.7 | 8.6 |
| 68.8 to 70.8 | 0.5 | 2.2 | 6.5 | 10.9 | 17.5 | 7.0 |
| 70.8 to 72.8 | 0.6 | 2.5 | 6.9 | 11.7 | 18.6 | 7.3 |
| 72.8 to 74.8 | 0.5 | 2.1 | 6.1 | 9.9 | 16.2 | 6.4 |
| 74.8 to 76.9 | 0.2 | 0.7 | 2.4 | 3.3 | 5.8 | 2.2 |
| 76.9 to 78.9 | 0.0 | 0.1 | 0.1 | 0.2 | 0.6 | 0.2 |

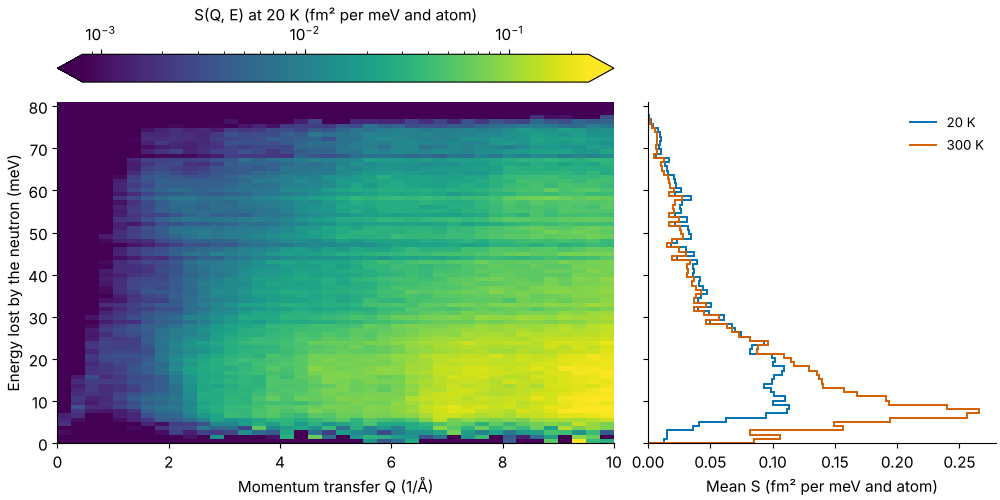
The coherent one-phonon scattering by a powder of S29 at 20 K (left, on a logarithmic scale), and its mean over Q from 2 to 10 1/Å at two temperatures (right). The speckle comes from sampling 100 vectors in each shell of Q.

These are the peaks of the mean spectrum at 20 K. A peak is a bin, 1.01 meV wide, that stands over three combined standard errors above the dip between it and any higher one. The search starts after the first bin that lies wholly above 0.1 THz, and at most the ten highest are listed.

| Energy (meV) | THz | S (fm² per meV and atom) | Standard error of S over ten batches of directions |
| --- | --- | --- | --- |
| 8.6 | 2.08 | 0.1132 | ±0.0017 |
| 10.6 | 2.57 | 0.1100 | ±0.0016 |
| 17.7 | 4.28 | 0.1093 | ±0.0017 |
| 23.8 | 5.75 | 0.0933 | ±0.0004 |
| 29.8 | 7.21 | 0.0612 | ±0.0007 |
| 32.9 | 7.95 | 0.0506 | ±0.0008 |
| 35.9 | 8.68 | 0.0474 | ±0.0006 |
| 43.0 | 10.39 | 0.0394 | ±0.0007 |
| 45.0 | 10.88 | 0.0371 | ±0.0005 |
| 58.2 | 14.06 | 0.0347 | ±0.0006 |

## Limits

As a test, six supercells were drawn from the harmonic phonons' own distribution of displacements, with zero-point motion. This is the rms force that the harmonic constants miss in them, as a share of the whole, at the first of 100, 300 and 600 K where it passes 40%. The test's supercell is smaller than the phonons', and has harmonic constants of its own. A large share need not shift an element's mean frequency much.

| T (K) | All atoms of S29 | O | F | Mg | Sn |
| --- | --- | --- | --- | --- | --- |
| 600 | 39% | 30% | 39% | 40% | 39% |

The bars cover the sampling alone. Incoherent scattering, absorption, scattering by several phonons and the modes' widths are left out, as is which Q and E an instrument can reach. For Mg in S29 40% of the rms force isn't harmonic at 600 K, so that element's motion is rough from there. No separate long-range electric term is added to the phonons, so the splitting of longitudinal from transverse optical modes is missing at Γ and rough near it.
